# Field gradients at the nuclei: SrLi2ThO4, polymorph F1

The nominal charges in SrLi2ThO4 are Sr +2, Li +1, Th +4 and O -2.

A nucleus with a spin above 1/2 isn't spherical, so its energy depends on its direction in the gradient of the electric field at its site. That gradient is a traceless tensor, zero at a cubic site, and comes mostly from the atom's own p and d electrons close to the nucleus. It is therefore a sensitive mark of how a site is bonded. Its principal values are ordered so that |Vxx| ≤ |Vyy| ≤ |Vzz|, and it is described by Vzz and the asymmetry η = |Vxx − Vyy|/|Vzz|. The sign of Vzz means little where η is near 1.

VASP finds the tensor from the all-electron density that the PAW method rebuilds inside each atom. The structures are held as they were relaxed in r²SCAN+rVV10, and the dispersion term, which hardly touches the density, is left out here. Each run is made in r²SCAN and again in LAK, a meta-GGA of another design, and the difference is the error bar. Each functional has its own zero of total energy, so the two energies can't be compared. The bar shows how far a value hangs on the functional, and leaves out the error of the structure, vibrations and spin–orbit coupling. Like atoms' values are averaged. A gradient under 0.005×10²¹ V/m² is within the numerical noise, and gets no η or coupling.

The coupling C_Q = eQVzz/h sets the levels of H = h C_Q [3Iz² − I(I + 1) + η(Ix² − Iy²)]/(4I(2I − 1)), whose transitions in no magnetic field are the lines of quadrupole resonance. Nuclear constants, which are inputs: ⁷Li, spin 3/2, Q = -40 mb; ¹⁷O, spin 5/2, Q = -25.6 mb; ⁸⁷Sr, spin 9/2, Q = 305 mb.

Ordering of polymorph F1: F1-1, P-1, 16 atoms, standing for orderings with 100% of the polymorph's weight at 300 K.

For reference, ThO2, Li2O and SrO are relaxed in the same way and put through the same calculation. They made up the lowest mixture of competing phases at 0 K in the learned potential of the structure search. DFT may favour another mixture, so a sample that split could hold other phases, with other spectra.

## SrLi2ThO4, polymorph F1, ordering F1-1

Within 0.02 Å its space group is P-1, and its cell of 16 atoms has these vectors in Å, which fix x, y and z: a₁ = (5.8087, 0.0006, 0.0159); a₂ = (-1.1827, 5.7181, 0.0617); a₃ = (-0.0407, -0.4808, 6.1897). Each atom's number in VASP's tables for this cell (a supercell has its own), its site and its fractional coordinates are:

```
  1 Li1   0.62338 0.09492 0.36419
  2 Li1   0.37662 0.90508 0.63581
  3 Li2   0.67757 0.70812 0.14786
  4 Li2   0.32243 0.29188 0.85214
  5 O1    0.91564 0.50795 0.21141
  6 O2    0.08545 0.99953 0.76882
  7 O3    0.56757 0.24792 0.63895
  8 O4    0.43726 0.19642 0.12021
  9 O4    0.56274 0.80358 0.87979
 10 O3    0.43243 0.75208 0.36105
 11 O2    0.91455 0.00047 0.23118
 12 O1    0.08436 0.49205 0.78859
 13 Sr1   0.20464 0.32854 0.42713
 14 Sr1   0.79536 0.67146 0.57287
 15 Th1   0.20280 0.80198 0.06346
 16 Th1   0.79720 0.19802 0.93654
```

| Site | Atoms in the cell | Neighbours (within 1.2 times either atom's nearest, as they are or scaled by covalent radii, with no atom but hydrogen between; a cation among anions lists only those) |
| --- | --- | --- |
| Li1 | 2 | 4 O at 1.93–2.08 Å |
| Li2 | 2 | 4 O at 1.95–2.04 Å |
| O1 | 2 | 1 Li at 2.04 Å; 2 Th at 2.37–2.40 Å; 2 Sr at 2.54–2.57 Å |
| O2 | 2 | 2 Li at 2.00–2.04 Å; 2 Th at 2.39–2.42 Å; 1 Sr at 2.52 Å; 1 Sr at 2.94 Å |
| O3 | 2 | 3 Li at 1.93–2.08 Å; 1 Th at 2.34 Å; 2 Sr at 2.62 Å |
| O4 | 2 | 2 Li at 1.95–2.04 Å; 2 Th at 2.38–2.43 Å; 1 Sr at 2.51 Å |
| Sr1 | 2 | 7 O at 2.51–2.94 Å |
| Th1 | 2 | 7 O at 2.34–2.43 Å |

The main run is in r²SCAN, on a 4×4×4 mesh of k-points. Its settings, its last cycles and its gradients are:

```
ENCUT = 600
LASPH = True
EDIFF = 3.2e-06
ISMEAR = 0
SIGMA = 0.03
METAGGA = R2SCAN
LEFG = True

       N       E                     dE             d eps       ncg     rms          rms(c)
DAV:   7    -0.299861236182E+03    0.11179E-05   -0.12481E-04  8216   0.703E-02    0.284E-02
DAV:   8    -0.299861232155E+03    0.40265E-05   -0.15471E-05  6296   0.395E-02    0.235E-02
DAV:   9    -0.299861229750E+03    0.24052E-05   -0.73787E-06  4912   0.223E-02
   1 F= -.29986123E+03 E0= -.29986123E+03  d E =-.660606E-28

Electric field gradients (V/A^2)
---------------------------------------------------------------------
 ion       V_xx      V_yy      V_zz      V_xy      V_xz      V_yz
---------------------------------------------------------------------
   1       0.324     0.168    -0.492     0.778     0.383    -1.157
   2       0.324     0.168    -0.492     0.778     0.383    -1.157
   3      -0.433     0.379     0.055     0.569    -0.252     0.435
   4      -0.433     0.379     0.055     0.569    -0.252     0.435
   5       9.234    -8.802    -0.432    -8.684    10.133    -3.469
   6       3.021   -13.060    10.039    -1.038    -5.409    -1.329
   7      -0.653     6.678    -6.024    -4.486   -11.989     9.494
   8      -3.505     4.713    -1.209    -7.703     7.329   -13.009
   9      -3.505     4.713    -1.209    -7.703     7.329   -13.009
  10      -0.653     6.678    -6.024    -4.486   -11.989     9.494
  11       3.021   -13.060    10.039    -1.038    -5.409    -1.329
  12       9.234    -8.802    -0.432    -8.684    10.133    -3.469
  13       5.109    25.140   -30.249    -1.763    -6.017   -36.158
  14       5.109    25.140   -30.249    -1.763    -6.017   -36.158
  15      19.130    44.189   -63.319  -201.887    50.254    56.727
  16      19.130    44.189   -63.319  -201.887    50.254    56.727
```

For an error bar it is repeated in LAK, on a 4×4×4 mesh of k-points. Its settings, its last cycles and its gradients are:

```
ENCUT = 600
LASPH = True
EDIFF = 3.2e-06
ISMEAR = 0
SIGMA = 0.03
METAGGA = LAK
LEFG = True

       N       E                     dE             d eps       ncg     rms          rms(c)
DAV:  12     0.298240140912E+02   -0.28725E-04   -0.54715E-04  7112   0.200E-01    0.202E-01
DAV:  13     0.298240163093E+02    0.22180E-05   -0.44249E-05  7264   0.430E-02    0.196E-01
DAV:  14     0.298240139359E+02   -0.23734E-05   -0.10336E-06  4288   0.787E-03
   1 F= 0.29824014E+02 E0= 0.29824014E+02  d E =-.846519E-29

Electric field gradients (V/A^2)
---------------------------------------------------------------------
 ion       V_xx      V_yy      V_zz      V_xy      V_xz      V_yz
---------------------------------------------------------------------
   1       0.349     0.240    -0.590     0.853     0.465    -1.290
   2       0.349     0.240    -0.590     0.853     0.465    -1.290
   3      -0.457     0.428     0.029     0.611    -0.328     0.462
   4      -0.457     0.428     0.029     0.611    -0.328     0.462
   5       8.963    -8.052    -0.911    -7.230     9.764    -3.461
   6       3.062   -13.931    10.869    -2.498    -5.258    -2.176
   7      -0.831     5.566    -4.735    -5.359   -11.167     9.155
   8      -3.007     5.343    -2.336    -6.984     7.045   -12.755
   9      -3.007     5.343    -2.336    -6.984     7.045   -12.755
  10      -0.831     5.566    -4.735    -5.359   -11.167     9.155
  11       3.062   -13.931    10.869    -2.498    -5.258    -2.176
  12       8.963    -8.052    -0.911    -7.230     9.764    -3.461
  13       4.996    24.663   -29.659    -1.399    -5.521   -33.908
  14       4.996    24.663   -29.659    -1.399    -5.521   -33.908
  15      23.044    44.782   -67.826  -199.514    57.868    50.451
  16      23.044    44.782   -67.826  -199.514    57.868    50.451
```

At Sr1, atom 13 of the table, the tensor's principal values are 5.79, 43.02 and -48.81 V/Å². As 1 V/Å² is 10²⁰ V/m², Vzz = -4.881×10²¹ V/m², and η = |0.579 − (4.302)|/4.881 = 0.76. Its coupling is C_Q = eQVzz/h = 0.02418 × (305) × (-4.881) = -35.995 MHz.

| Site | Atoms | Vzz (10²¹ V/m²) | η |
| --- | --- | --- | --- |
| Li1 | 2 | -0.167 ± 0.021 | 0.50 ± 0.02 |
| Li2 | 2 | -0.092 ± 0.010 | 0.72 ± 0.06 |
| O1 | 2 | +1.871 ± 0.125 | 0.32 ± 0.09 |
| O2 | 2 | -1.326 ± 0.138 | 0.96 ± 0.11 |
| O3 | 2 | +1.760 ± 0.027 | 0.90 ± 0.18 |
| O4 | 2 | +1.989 ± 0.072 | 0.19 ± 0.09 |
| Sr1 | 2 | -4.881 ± 0.226 | 0.76 ± <0.01 |
| Th1 | 2 | +23.410 ± 0.035 | 0.79 ± 0.01 |

| Site | Nucleus | C_Q (MHz) | Lines with no applied or hyperfine field (MHz) |
| --- | --- | --- | --- |
| Li1 | ⁷Li | +0.162 ± 0.020 | 0.084 |
| Li2 | ⁷Li | +0.089 ± 0.010 | 0.048 |
| O1 | ¹⁷O | -1.16 ± 0.08 | 0.19, 0.34 |
| O2 | ¹⁷O | +0.821 ± 0.086 | 0.212, 0.218 |
| O3 | ¹⁷O | -1.09 ± 0.02 | 0.27, 0.29 |
| O4 | ¹⁷O | -1.23 ± 0.04 | 0.19, 0.37 |
| Sr1 | ⁸⁷Sr | -36.0 ± 1.7 | 4.5, 3.2, 4.0, 5.7 |

## ThO2, a competing phase

Within 0.02 Å its space group is Fm-3m, and its cell of 3 atoms has these vectors in Å, which fix x, y and z: a₁ = (0.0000, 2.7948, 2.7948); a₂ = (2.7948, 0.0000, 2.7948); a₃ = (2.7948, 2.7948, 0.0000). Each atom's number in VASP's tables for this cell (a supercell has its own), its site and its fractional coordinates are:

```
  1 O1    0.25000 0.25000 0.25000
  2 O1    0.75000 0.75000 0.75000
  3 Th1   0.50000 0.50000 0.50000
```

| Site | Atoms in the cell | Neighbours (within 1.2 times either atom's nearest, as they are or scaled by covalent radii, with no atom but hydrogen between; a cation among anions lists only those) |
| --- | --- | --- |
| O1 | 2 | 4 Th at 2.42 Å; 6 O at 2.79 Å |
| Th1 | 1 | 8 O at 2.42 Å |

The main run is in r²SCAN, on a 7×7×7 mesh of k-points. Its settings, its last cycles and its gradients are:

```
ENCUT = 600
LASPH = True
EDIFF = 6e-07
ISMEAR = 0
SIGMA = 0.03
METAGGA = R2SCAN
LEFG = True

       N       E                     dE             d eps       ncg     rms          rms(c)
DAV:   5    -0.981176984735E+02   -0.83424E-04   -0.37132E-04  2432   0.115E-01    0.116E-01
DAV:   6    -0.981176977591E+02    0.71440E-06   -0.37287E-05  1520   0.671E-02    0.807E-03
DAV:   7    -0.981176980957E+02   -0.33662E-06   -0.59400E-06  1824   0.172E-02
   1 F= -.98117698E+02 E0= -.98117698E+02  d E =-.302971E-44

Electric field gradients (V/A^2)
---------------------------------------------------------------------
 ion       V_xx      V_yy      V_zz      V_xy      V_xz      V_yz
---------------------------------------------------------------------
   1       0.000     0.000    -0.000     0.009     0.009     0.009
   2       0.000     0.000    -0.000     0.009     0.009     0.009
   3      -0.000    -0.000     0.000    -0.000    -0.000    -0.000
```

For an error bar it is repeated in LAK, on a 7×7×7 mesh of k-points. Its settings, its last cycles and its gradients are:

```
ENCUT = 600
LASPH = True
EDIFF = 6e-07
ISMEAR = 0
SIGMA = 0.03
METAGGA = LAK
LEFG = True

       N       E                     dE             d eps       ncg     rms          rms(c)
DAV:   6     0.291633150848E+02   -0.43392E-04   -0.25519E-04  2160   0.144E-01    0.334E-02
DAV:   7     0.291633165392E+02    0.14543E-05   -0.57059E-05  2448   0.558E-02    0.149E-02
DAV:   8     0.291633167581E+02    0.21888E-06   -0.42273E-06  1792   0.137E-02
   1 F= 0.29163317E+02 E0= 0.29163317E+02  d E =-.770151E-17

Electric field gradients (V/A^2)
---------------------------------------------------------------------
 ion       V_xx      V_yy      V_zz      V_xy      V_xz      V_yz
---------------------------------------------------------------------
   1       0.000     0.000    -0.000     0.007     0.007     0.007
   2       0.000     0.000    -0.000     0.007     0.007     0.007
   3      -0.000    -0.000     0.000    -0.000    -0.000    -0.000
```

Every gradient is under 0.005×10²¹ V/m², which is the numerical noise.

| Site | Atoms | Vzz (10²¹ V/m²) | η |
| --- | --- | --- | --- |
| O1 | 2 | +0.002 ± <0.001 | none |
| Th1 | 1 | +0.000 ± <0.001 | none |

## Li2O, a competing phase

Within 0.02 Å its space group is Fm-3m, and its cell of 3 atoms has these vectors in Å, which fix x, y and z: a₁ = (0.0000, 2.2867, 2.2867); a₂ = (2.2867, 0.0000, 2.2867); a₃ = (2.2867, 2.2867, 0.0000). Each atom's number in VASP's tables for this cell (a supercell has its own), its site and its fractional coordinates are:

```
  1 Li1   0.25000 0.25000 0.25000
  2 Li1   0.75000 0.75000 0.75000
  3 O1    0.00000 0.00000 0.00000
```

| Site | Atoms in the cell | Neighbours (within 1.2 times either atom's nearest, as they are or scaled by covalent radii, with no atom but hydrogen between; a cation among anions lists only those) |
| --- | --- | --- |
| Li1 | 2 | 4 O at 1.98 Å |
| O1 | 1 | 8 Li at 1.98 Å |

The main run is in r²SCAN, on a 9×9×9 mesh of k-points. Its settings, its last cycles and its gradients are:

```
ENCUT = 600
LASPH = True
EDIFF = 6e-07
ISMEAR = 0
SIGMA = 0.03
METAGGA = R2SCAN
LEFG = True

       N       E                     dE             d eps       ncg     rms          rms(c)
DAV:   6    -0.202666916703E+02   -0.26520E-05   -0.11223E-07  1360   0.270E-03    0.458E-04
DAV:   7    -0.202666938344E+02   -0.21641E-05   -0.17956E-08   640   0.142E-03    0.126E-04
DAV:   8    -0.202666940524E+02   -0.21794E-06   -0.40267E-09   672   0.110E-03
   1 F= -.20266694E+02 E0= -.20266694E+02  d E =-.521647E-49

Electric field gradients (V/A^2)
---------------------------------------------------------------------
 ion       V_xx      V_yy      V_zz      V_xy      V_xz      V_yz
---------------------------------------------------------------------
   1       0.000     0.000    -0.000    -0.004    -0.004    -0.004
   2       0.000     0.000    -0.000    -0.004    -0.004    -0.004
   3       0.000     0.000    -0.000     0.002     0.002     0.002
```

For an error bar it is repeated in LAK, on a 9×9×9 mesh of k-points. Its settings, its last cycles and its gradients are:

```
ENCUT = 600
LASPH = True
EDIFF = 6e-07
ISMEAR = 0
SIGMA = 0.03
METAGGA = LAK
LEFG = True

       N       E                     dE             d eps       ncg     rms          rms(c)
DAV:   5    -0.189642979166E+02   -0.27356E-05   -0.21650E-04  1520   0.131E-01    0.234E-02
DAV:   6    -0.189643046849E+02   -0.67683E-05   -0.10531E-04  1536   0.816E-02    0.614E-03
DAV:   7    -0.189643042004E+02    0.48449E-06   -0.55147E-06  1424   0.172E-02
   1 F= -.18964304E+02 E0= -.18964304E+02  d E =-.601249E-27

Electric field gradients (V/A^2)
---------------------------------------------------------------------
 ion       V_xx      V_yy      V_zz      V_xy      V_xz      V_yz
---------------------------------------------------------------------
   1       0.000     0.000    -0.000    -0.004    -0.004    -0.004
   2       0.000     0.000    -0.000    -0.004    -0.004    -0.004
   3       0.000     0.000    -0.000     0.002     0.002     0.002
```

Every gradient is under 0.005×10²¹ V/m², which is the numerical noise.

| Site | Atoms | Vzz (10²¹ V/m²) | η |
| --- | --- | --- | --- |
| Li1 | 2 | -0.001 ± <0.001 | none |
| O1 | 1 | +0.000 ± <0.001 | none |

## SrO, a competing phase

Within 0.02 Å its space group is Fm-3m, and its cell of 2 atoms has these vectors in Å, which fix x, y and z: a₁ = (0.0000, 2.5688, 2.5688); a₂ = (2.5688, 0.0000, 2.5688); a₃ = (2.5688, 2.5688, 0.0000). Each atom's number in VASP's tables for this cell (a supercell has its own), its site and its fractional coordinates are:

```
  1 O1    0.50000 0.50000 0.50000
  2 Sr1   0.00000 0.00000 0.00000
```

| Site | Atoms in the cell | Neighbours (within 1.2 times either atom's nearest, as they are or scaled by covalent radii, with no atom but hydrogen between; a cation among anions lists only those) |
| --- | --- | --- |
| O1 | 1 | 6 Sr at 2.57 Å |
| Sr1 | 1 | 6 O at 2.57 Å |

The main run is in r²SCAN, on a 8×8×8 mesh of k-points. Its settings, its last cycles and its gradients are:

```
ENCUT = 600
LASPH = True
EDIFF = 4e-07
ISMEAR = 0
SIGMA = 0.03
METAGGA = R2SCAN
LEFG = True

       N       E                     dE             d eps       ncg     rms          rms(c)
DAV:   6    -0.318026657867E+02    0.33302E-05   -0.22992E-05  1344   0.399E-02    0.744E-02
DAV:   7    -0.318026663376E+02   -0.55089E-06   -0.68404E-06  1328   0.232E-02    0.116E-02
DAV:   8    -0.318026663402E+02   -0.25714E-08   -0.39027E-07   800   0.577E-03
   1 F= -.31802666E+02 E0= -.31802666E+02  d E =-.236333E-29

Electric field gradients (V/A^2)
---------------------------------------------------------------------
 ion       V_xx      V_yy      V_zz      V_xy      V_xz      V_yz
---------------------------------------------------------------------
   1       0.000     0.000    -0.000     0.000     0.000     0.000
   2       0.000     0.000    -0.000     0.000     0.000     0.000
```

For an error bar it is repeated in LAK, on a 8×8×8 mesh of k-points. Its settings, its last cycles and its gradients are:

```
ENCUT = 600
LASPH = True
EDIFF = 4e-07
ISMEAR = 0
SIGMA = 0.03
METAGGA = LAK
LEFG = True

       N       E                     dE             d eps       ncg     rms          rms(c)
DAV:  12     0.443240830828E+01    0.20947E-04   -0.60860E-05  1376   0.764E-02    0.549E-02
DAV:  13     0.443241285773E+01    0.45495E-05   -0.12811E-05  1424   0.398E-02    0.158E-02
DAV:  14     0.443241295344E+01    0.95710E-07   -0.20254E-07   608   0.535E-03
   1 F= 0.44324130E+01 E0= 0.44324130E+01  d E =-.266667E-46

Electric field gradients (V/A^2)
---------------------------------------------------------------------
 ion       V_xx      V_yy      V_zz      V_xy      V_xz      V_yz
---------------------------------------------------------------------
   1       0.000     0.000    -0.000     0.000     0.000     0.000
   2      -0.000    -0.000     0.000     0.000     0.000     0.000
```

Every gradient is under 0.005×10²¹ V/m², which is the numerical noise.

| Site | Atoms | Vzz (10²¹ V/m²) | η |
| --- | --- | --- | --- |
| O1 | 1 | +0.000 ± <0.001 | none |
| Sr1 | 1 | +0.000 ± <0.001 | none |

## Pictures

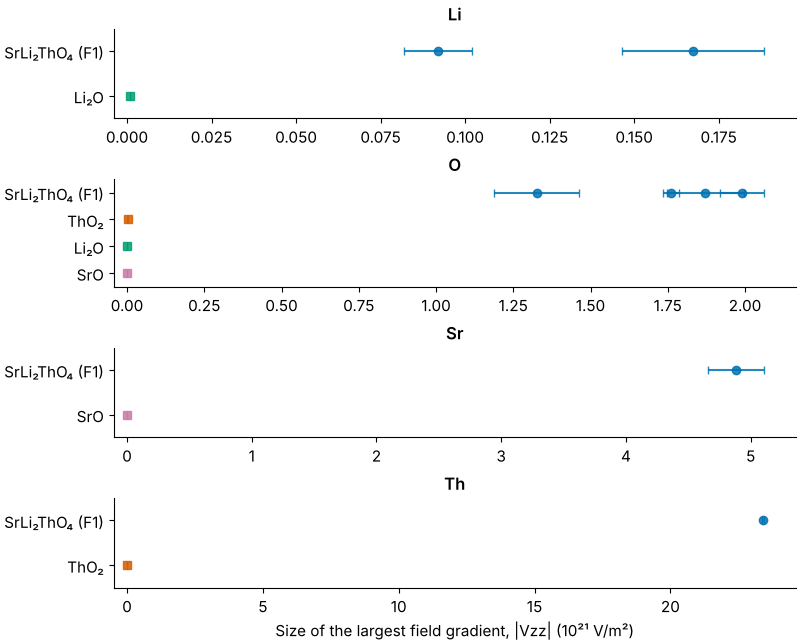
The size of the largest principal field gradient, |Vzz|, at each site of SrLi2ThO4 (F1), as circles, and of its competing phases, as squares, in VASP's r²SCAN. A bar is the change to LAK. Each element has its own scale.

## Wall times

Each is the whole time from the start to the converged result. Like runs can differ several times over from one machine to another.

```
VASP, r²SCAN, field gradients, SrLi2ThO4 (F1-1), 16 atoms, 600 eV, 4×4×4 k-points: 3.5 min on 16 virtual CPU cores (Intel(R) Xeon(R) Processor)
VASP, LAK, field gradients, SrLi2ThO4 (F1-1), 16 atoms, 600 eV, 4×4×4 k-points: 3.7 min on 16 virtual CPU cores (AMD EPYC)
VASP, r²SCAN, field gradients, ThO2, 3 atoms, 600 eV, 7×7×7 k-points: 0.37 min on 16 virtual CPU cores (AMD EPYC)
VASP, LAK, field gradients, ThO2, 3 atoms, 600 eV, 7×7×7 k-points: 0.23 min on 16 virtual CPU cores (Intel(R) Xeon(R) Processor)
VASP, r²SCAN, field gradients, Li2O, 3 atoms, 600 eV, 9×9×9 k-points: 0.17 min on 16 virtual CPU cores (AMD EPYC)
VASP, LAK, field gradients, Li2O, 3 atoms, 600 eV, 9×9×9 k-points: 0.18 min on 16 virtual CPU cores (AMD EPYC)
VASP, r²SCAN, field gradients, SrO, 2 atoms, 600 eV, 8×8×8 k-points: 0.35 min on 16 virtual CPU cores (Intel(R) Xeon(R) Processor @ 2.80GHz)
VASP, LAK, field gradients, SrO, 2 atoms, 600 eV, 8×8×8 k-points: 0.38 min on 16 virtual CPU cores (AMD EPYC)
```

Further known sources of error: the PAW files or their frozen cores.
